# The orderings of V3Sn5ClO12 on framework F2

The nominal charges in V3Sn5ClO12 are V +5, Sn +2, Cl -1 and O -2. This lists ways in which its elements can be arranged on one framework, each relaxed, atoms and cell together. These energies come from a learned interatomic potential, not from DFT, and are for static structures at zero pressure.

Framework F2 was taken from state S233. In its cell of 42 atoms, V and Sn share sites, which gives 8008 arrangements. With the shared sites taken as alike it has space group P1, and 1 symmetry operations map the cell on itself. 713 distinct ones were relaxed. A lattice cluster expansion proposed most of them, by importance sampling, but every energy is the potential's own. In 11 the atoms left the framework as they relaxed.

The mean cell, in Å and degrees: a 6.219, b 7.269, c 12.795, α 98.7, β 96.6, γ 102.3
Its other atoms, in fractional coordinates:
Cl 0.074 0.837 0.394
Cl 0.731 0.501 0.444
O 0.189 0.550 0.216
O 0.422 0.871 0.791
O 0.797 0.499 0.656
O 0.217 0.450 0.399
O 0.711 0.860 0.968
O 0.396 0.543 0.025
O 0.033 0.193 0.935
O 0.738 0.185 0.736
O 0.850 0.253 0.133
O 0.437 0.169 0.540
O 0.867 0.165 0.329
O 0.098 0.526 0.829
O 0.685 0.532 0.225
O 0.922 0.873 0.795
O 0.287 0.485 0.633
O 0.207 0.856 0.964
O 0.890 0.539 0.024
O 0.536 0.193 0.937
O 0.236 0.191 0.737
O 0.340 0.246 0.126
O 0.933 0.178 0.537
O 0.392 0.153 0.332
O 0.591 0.530 0.829
O 0.571 0.849 0.417
The shared sites:
1 0.897 0.673 0.899
2 0.287 0.971 0.165
3 0.642 0.105 0.434
4 0.013 0.341 0.688
5 0.731 0.053 0.859
6 0.613 0.388 0.070
7 0.353 0.764 0.615
8 0.943 0.441 0.293
9 0.399 0.679 0.901
10 0.782 0.965 0.155
11 0.167 0.190 0.441
12 0.514 0.339 0.687
13 0.234 0.054 0.860
14 0.118 0.390 0.067
15 0.863 0.771 0.627
16 0.440 0.508 0.308

Each line gives the elements on the shared sites in that order, the space group before relaxing if it isn't P1, the number of arrangements that symmetry makes the same as this one, the relaxed volume in Å³/atom, and the energy in meV per atom above the lowest state of V3Sn5ClO12 that the search found. These are the 100 lowest of the 713, in no order.

Sn Sn V Sn V V Sn V V Sn Sn Sn Sn V Sn Sn, ×1, 13.15, +15.8
V Sn V Sn V V Sn Sn Sn Sn Sn Sn Sn V Sn V, ×1, 13.18, +15.9
Sn Sn V Sn V V Sn V Sn Sn Sn Sn V Sn Sn V, ×1, 13.21, +8.8
Sn Sn V Sn V Sn Sn V Sn Sn V Sn V Sn Sn V, ×1, 13.20, +13.8
Sn Sn V V V Sn Sn Sn Sn Sn Sn Sn V V Sn V, ×1, 13.12, +18.6
Sn Sn V Sn V Sn Sn V V Sn V Sn Sn V Sn Sn, ×1, 13.10, +17.8
V Sn V Sn V Sn Sn Sn V Sn Sn Sn Sn V Sn V, ×1, 13.13, +17.9
Sn Sn V Sn V Sn Sn V V Sn Sn Sn V Sn Sn V, ×1, 12.90, +14.3
Sn Sn V V V V Sn V Sn Sn Sn Sn Sn V Sn Sn, ×1, 13.14, +18.2
V Sn V Sn V V Sn V Sn Sn Sn Sn Sn Sn Sn V, ×1, 13.18, +7.9
V Sn V Sn V Sn Sn V V Sn Sn Sn Sn Sn Sn V, ×1, 12.90, +19.1
Sn Sn V Sn V Sn Sn Sn V Sn Sn Sn V V Sn V, ×1, 13.14, +14.0
V Sn V Sn V Sn Sn V Sn Sn Sn Sn V V Sn Sn, ×1, 13.12, +13.6
Sn Sn V Sn Sn V Sn V Sn Sn Sn V Sn V Sn V, ×1, 13.25, +18.2
Sn Sn V V V Sn Sn V V Sn Sn Sn Sn V Sn Sn, ×1, 13.07, +18.2
V Sn V V V Sn Sn Sn Sn Sn Sn Sn Sn V Sn V, ×1, 13.12, +18.2
Sn Sn V Sn V Sn Sn Sn Sn Sn V Sn V V Sn V, ×1, 13.15, +15.6
V Sn V Sn Sn V Sn Sn Sn Sn Sn Sn V V Sn V, ×1, 13.18, +16.4
Sn Sn V Sn Sn V Sn V V Sn Sn Sn V V Sn Sn, ×1, 13.17, +15.9
Sn Sn V Sn Sn Sn Sn V V Sn V Sn V V Sn Sn, ×1, 13.11, +18.7
V Sn V V Sn Sn Sn V Sn Sn Sn Sn V Sn Sn V, ×1, 13.12, +16.3
V Sn V Sn Sn Sn Sn Sn V Sn Sn Sn V V Sn V, ×1, 13.13, +18.1
Sn Sn V V Sn V Sn V V Sn Sn Sn Sn Sn Sn V, ×1, 13.17, +15.6
V Sn V Sn Sn V Sn V Sn Sn Sn Sn V Sn Sn V, ×1, 12.93, +17.6
Sn Sn V Sn V V Sn V V Sn Sn V Sn Sn Sn Sn, ×1, 13.07, +18.9
V Sn V Sn V V Sn Sn Sn Sn Sn V Sn Sn Sn V, ×1, 13.14, +18.4
V Sn V Sn Sn V Sn V Sn Sn Sn Sn V V Sn Sn, ×1, 13.16, +16.1
V Sn V Sn Sn V Sn V V Sn Sn Sn Sn Sn Sn V, ×1, 13.14, +17.4
Sn Sn V Sn Sn V Sn Sn Sn Sn V Sn V V Sn V, ×1, 13.20, +18.5
Sn Sn V V Sn V Sn V Sn Sn Sn Sn V Sn Sn V, ×1, 13.19, +10.8
Sn Sn V Sn V Sn Sn V Sn Sn Sn V Sn V Sn V, ×1, 13.18, +9.5
Sn Sn V Sn Sn Sn Sn Sn V Sn V Sn V V Sn V, ×1, 13.12, +16.9
Sn Sn V Sn V V Sn V Sn Sn Sn V V Sn Sn Sn, ×1, 13.12, +19.0
V Sn V Sn Sn Sn Sn V V Sn Sn Sn V V Sn Sn, ×1, 13.13, +17.6
Sn Sn V Sn Sn V Sn V Sn Sn V Sn V Sn Sn V, ×1, 13.25, +13.8
V Sn V V Sn V Sn V Sn Sn Sn Sn Sn Sn Sn V, ×1, 13.16, +16.4
Sn Sn V V Sn V Sn Sn Sn Sn Sn Sn V V Sn V, ×1, 13.16, +18.4
Sn Sn V Sn Sn V Sn V V Sn Sn Sn V Sn Sn V, ×1, 13.18, +7.0
V Sn V V Sn Sn Sn V Sn Sn Sn Sn V V Sn Sn, ×1, 13.10, +18.5
Sn Sn V Sn V V Sn Sn V Sn Sn V Sn Sn Sn V, ×1, 13.12, +17.4
Sn Sn V Sn Sn Sn Sn V V Sn V Sn V Sn Sn V, ×1, 13.19, +15.5
Sn Sn V V Sn Sn Sn Sn V Sn Sn Sn V V Sn V, ×1, 13.11, +18.7
Sn Sn V Sn V V Sn Sn V Sn Sn Sn Sn V Sn V, ×1, 13.19, +13.5
V Sn V Sn V V Sn V Sn Sn Sn Sn Sn V Sn Sn, ×1, 13.16, +15.6
Sn Sn V Sn Sn Sn Sn V Sn Sn Sn V V V Sn V, ×1, 13.19, +10.2
Sn Sn V Sn V V Sn Sn Sn Sn V Sn Sn V Sn V, ×1, 13.20, +18.4
Sn Sn V V V V Sn V Sn Sn Sn Sn Sn Sn Sn V, ×1, 13.18, +10.4
Sn Sn V V V Sn Sn V Sn Sn Sn Sn V V Sn Sn, ×1, 13.10, +18.5
Sn Sn V Sn V Sn Sn Sn V Sn V Sn Sn V Sn V, ×1, 13.11, +16.7
Sn Sn V V V Sn Sn V V Sn Sn Sn Sn Sn Sn V, ×1, 13.10, +15.2
V Sn V Sn V Sn Sn V Sn Sn Sn Sn V Sn Sn V, ×1, 13.13, +9.7
V Sn V Sn V Sn Sn V V Sn Sn Sn Sn V Sn Sn, ×1, 13.12, +17.5
Sn Sn V Sn V V Sn V Sn Sn V Sn Sn Sn Sn V, ×1, 13.24, +13.5
V Sn V Sn Sn Sn Sn V Sn Sn Sn V Sn V Sn V, ×1, 13.16, +15.7
Sn Sn V Sn V V Sn V Sn Sn Sn Sn V V Sn Sn, ×1, 13.20, +15.1
Sn Sn V Sn V V Sn V V Sn Sn Sn Sn Sn Sn V, ×1, 12.92, +14.5
Sn Sn V Sn V Sn Sn V V Sn Sn Sn V V Sn Sn, ×1, 13.12, +14.3
V Sn V Sn V Sn Sn Sn Sn Sn Sn Sn V V Sn V, ×1, 13.13, +13.9
Sn Sn V Sn V Sn Sn V V Sn V Sn Sn Sn Sn V, ×1, 13.17, +15.5
Sn Sn V V V Sn Sn Sn V Sn Sn Sn Sn V Sn V, ×1, 13.10, +18.0
Sn Sn V Sn V Sn Sn V Sn Sn V Sn V V Sn Sn, ×1, 13.15, +16.8
V Sn V V V Sn Sn V Sn Sn Sn Sn Sn V Sn Sn, ×1, 13.09, +18.3
Sn Sn V V Sn Sn Sn V Sn Sn Sn Sn V V Sn V, ×1, 13.18, +9.6
Sn Sn V Sn V V Sn V Sn Sn Sn V Sn Sn Sn V, ×1, 13.19, +10.0
Sn Sn V Sn Sn V Sn Sn V Sn V Sn V Sn Sn V, ×1, 13.13, +16.0
Sn Sn V Sn V Sn Sn V V Sn Sn V Sn Sn Sn V, ×1, 12.90, +18.3
V Sn V Sn Sn V Sn V V Sn Sn Sn V Sn Sn Sn, ×1, 13.14, +17.9
V Sn V Sn Sn V Sn V Sn Sn Sn Sn Sn V Sn V, ×1, 13.22, +17.0
Sn Sn V Sn V V Sn Sn Sn Sn Sn V Sn V Sn V, ×1, 13.16, +17.9
Sn Sn V Sn Sn Sn Sn V V Sn Sn Sn V V Sn V, ×1, 13.17, +7.0
Sn Sn V Sn Sn V Sn V Sn Sn Sn Sn V V Sn V, ×1, 13.26, +14.0
Sn Sn V Sn V Sn Sn Sn V Sn Sn V Sn V Sn V, ×1, 13.10, +18.6
Sn Sn V V Sn V Sn Sn V Sn Sn Sn V Sn Sn V, ×1, 13.12, +18.0
Sn Sn V Sn Sn V Sn V Sn Sn Sn V V Sn Sn V, ×1, 13.20, +10.8
Sn Sn V V V Sn Sn V Sn Sn Sn Sn Sn V Sn V, ×1, 12.94, +15.9
V Sn V Sn V V Sn V Sn Sn V Sn Sn Sn Sn Sn, ×1, 13.14, +18.5
V Sn V Sn V V Sn V V Sn Sn Sn Sn Sn Sn Sn, ×1, 13.12, +18.0
Sn Sn V Sn V Sn Sn V V Sn Sn Sn Sn V Sn V, ×1, 13.16, +6.7
Sn Sn V Sn V V Sn V V Sn Sn Sn V Sn Sn Sn, ×1, 13.12, +13.8
V Sn V Sn V V Sn Sn Sn Sn Sn Sn V Sn Sn V, ×1, 13.15, +14.5
V Sn V Sn Sn Sn Sn V Sn Sn Sn V V V Sn Sn, ×1, 13.12, +19.0
Sn Sn V Sn V V Sn V Sn Sn V Sn V Sn Sn Sn, ×1, 13.15, +17.3
Sn Sn V Sn V Sn Sn V Sn Sn Sn Sn V V Sn V, ×1, 13.21, +7.6
V Sn V Sn Sn Sn Sn V Sn Sn Sn V V Sn Sn V, ×1, 13.12, +16.5
Sn Sn V Sn V V Sn V V Sn V Sn Sn Sn Sn Sn, ×1, 13.11, +18.1
V Sn V Sn V V Sn Sn V Sn Sn Sn Sn Sn Sn V, ×1, 13.15, +16.8
Sn Sn V Sn Sn V Sn V V Sn Sn V Sn Sn Sn V, ×1, 13.17, +15.3
Sn Sn V Sn Sn V Sn V Sn Sn Sn V V V Sn Sn, ×1, 13.15, +19.0
V Sn V Sn V Sn Sn V Sn Sn Sn Sn Sn V Sn V, ×1, 13.17, +6.8
Sn Sn V Sn V V Sn Sn V Sn Sn Sn V Sn Sn V, ×1, 13.15, +12.6
V Sn V Sn V V Sn V Sn Sn Sn Sn V Sn Sn Sn, ×1, 13.13, +14.9
Sn Sn V V V V Sn V V Sn Sn Sn Sn Sn Sn Sn, ×1, 13.07, +19.0
Sn Sn Sn Sn V Sn Sn V V Sn V Sn Sn V Sn V, ×1, 12.94, +18.6
Sn Sn V Sn Sn V Sn V V Sn Sn Sn Sn V Sn V, ×1, 13.21, +16.3
Sn Sn V Sn V V Sn V Sn Sn Sn V Sn V Sn Sn, ×1, 13.14, +18.3
Sn Sn V V Sn Sn Sn V V Sn Sn Sn Sn V Sn V, ×1, 13.15, +15.0
V Sn V Sn Sn Sn Sn V Sn Sn Sn Sn V V Sn V, ×1, 12.92, +16.6
Sn Sn V V Sn V Sn V Sn Sn Sn Sn Sn V Sn V, ×1, 13.23, +17.9
Sn Sn V Sn V Sn Sn V V Sn Sn V Sn V Sn Sn, ×1, 13.09, +18.6
Sn Sn V Sn V Sn Sn V Sn Sn Sn V V Sn Sn V, ×1, 13.15, +13.9

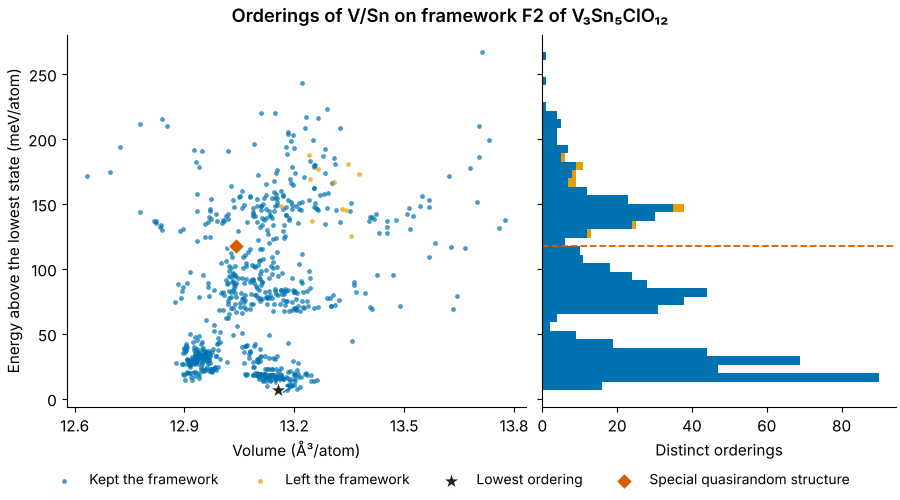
A sample of 713 orderings of V/Sn in the 42-atom cell of framework F2, weighted towards low energies, lies from +6.7 to +267.2 meV/atom once relaxed. The special quasirandom structure lies at +117.4. In 11 the atoms left the framework.
